# The statistical mechanics of La2GaCu10Si5Sb6

La2GaCu10Si5Sb6 is treated as an alloy, with no charges. This works out the orderings within each of its polymorphs, which polymorph is lowest at each temperature, and whether it would split into other compounds. These energies come from a learned interatomic potential, not from DFT, and are for static structures at zero pressure. Heights are in meV per atom above the lowest state that the search found. A structure is given by its space group, its conventional cell in Å and degrees, and one atom of each site, with its Wyckoff position and fractional coordinates. Wave vectors and meshes refer to the primitive cell that was calculated, which isn't always the one printed. An atom's neighbours are those within 1.2 times the distance of its nearest, with each distance scaled by the two atoms' covalent radii, and any within the sum of those radii.

## Exchanges

The energy in eV to exchange two atoms and relax, from the cheapest to the dearest exchange tried:
In S1, in a cell of 48 atoms: Si with Cu, 0.75 to 2.10; Si with Ga, 0.28 to 0.51; Si with Sb, 0.52 to 1.39; Si with La, 2.12 to 3.50; Cu with Ga, 0.33 to 1.05; Cu with Sb, 1.26 to 2.80; Cu with La, 0.15 to 4.70; Ga with Sb, 0.24 to 1.21; Ga with La, 2.07 to 2.24; Sb with La, 1.41 to 3.57.
In S19, in a cell of 48 atoms: Si with Cu, 0.78 to 1.74; Si with Ga, 0.21 to 0.45; Si with Sb, 0.12 to 1.57; Si with La, 1.74 to 3.65; Cu with Ga, 0.33 to 1.12; Cu with Sb, -0.36 to 2.97; Cu with La, 1.70 to 4.08; Ga with Sb, 0.25 to 1.35; Ga with La, 1.11 to 3.57; Sb with La, 1.03 to 3.11.
In S32, in a cell of 48 atoms: Si with Cu, 0.95 to 1.93; Si with Ga, 0.23 to 0.37; Si with Sb, 0.35 to 1.38; Si with La, 2.19 to 3.38; Cu with Ga, -0.03 to 0.90; Cu with Sb, 0.86 to 2.76; Cu with La, 0.62 to 4.94; Ga with Sb, 0.22 to 1.07; Ga with La, 2.23 to 2.77; Sb with La, 1.64 to 3.90.
In S35, in a cell of 48 atoms: Si with Cu, 0.73 to 2.21; Si with Ga, 0.58 to 0.65; Si with Sb, 0.01 to 0.96; Si with La, 2.38 to 3.79; Cu with Ga, 0.38 to 1.55; Cu with Sb, 0.34 to 2.97; Cu with La, 0.81 to 4.03; Ga with Sb, 0.55 to 1.18; Ga with La, 1.49 to 2.98; Sb with La, 1.34 to 3.49.
In S37, in a cell of 48 atoms: Si with Cu, 0.66 to 2.58; Si with Ga, 0.43 to 0.59; Si with Sb, 0.22 to 1.30; Si with La, 2.16 to 4.25; Cu with Ga, 0.53 to 1.44; Cu with Sb, 0.66 to 3.07; Cu with La, 1.62 to 4.94; Ga with Sb, 0.25 to 0.89; Ga with La, 1.69 to 2.55; Sb with La, 0.73 to 3.51.
In S60, in a cell of 48 atoms: Si with Cu, 0.43 to 2.09; Si with Ga, 0.06 to 0.38; Si with Sb, 0.27 to 0.92; Si with La, 1.98 to 5.09; Cu with Ga, 0.08 to 0.71; Cu with Sb, 0.46 to 3.53; Cu with La, 1.23 to 4.06; Ga with Sb, 0.53 to 1.17; Ga with La, 1.76 to 2.00; Sb with La, 1.92 to 5.18.
In S61, in a cell of 48 atoms: Si with Cu, 0.49 to 2.51; Si with Ga, 0.22 to 0.68; Si with Sb, 0.14 to 1.03; Si with La, 2.33 to 4.30; Cu with Ga, 0.32 to 0.88; Cu with Sb, 1.44 to 2.46; Cu with La, 0.00 to 3.92; Ga with Sb, 0.55 to 1.19; Ga with La, 0.97 to 2.59; Sb with La, 1.43 to 4.94.
In S62, in a cell of 48 atoms: Si with Cu, 0.74 to 2.34; Si with Ga, 0.16 to 0.63; Si with Sb, 0.44 to 0.92; Si with La, 2.10 to 4.23; Cu with Ga, -0.31 to 0.94; Cu with Sb, 0.94 to 2.56; Cu with La, 1.21 to 3.05; Ga with Sb, 0.54 to 1.15; Ga with La, 1.25 to 2.53; Sb with La, 1.35 to 3.87.
In S63, in a cell of 48 atoms: Si with Cu, 0.83 to 2.38; Si with Ga, 0.23 to 0.75; Si with Sb, 0.46 to 1.17; Si with La, 1.80 to 4.42; Cu with Ga, 0.15 to 1.02; Cu with Sb, 0.43 to 2.95; Cu with La, 0.00 to 4.43; Ga with Sb, 0.47 to 1.24; Ga with La, 0.89 to 2.25; Sb with La, 1.79 to 4.80.
In S72, in a cell of 48 atoms: Si with Cu, 0.86 to 2.48; Si with Ga, 0.28 to 0.83; Si with Sb, 0.36 to 1.22; Si with La, 1.56 to 3.52; Cu with Ga, 0.15 to 1.18; Cu with Sb, 0.80 to 2.67; Cu with La, 0.00 to 4.30; Ga with Sb, 0.47 to 1.19; Ga with La, 0.80 to 2.14; Sb with La, 1.31 to 4.65.
In S81, in a cell of 48 atoms: Si with Cu, 0.80 to 2.08; Si with Ga, 0.15 to 0.63; Si with Sb, -0.08 to 0.84; Si with La, 2.35 to 3.30; Cu with Ga, -0.27 to 0.84; Cu with Sb, 1.07 to 2.92; Cu with La, 1.09 to 4.02; Ga with Sb, 0.35 to 1.08; Ga with La, 1.76 to 2.48; Sb with La, 1.32 to 4.96.
In S83, in a cell of 48 atoms: Si with Cu, 0.71 to 2.46; Si with Ga, 0.25 to 0.70; Si with Sb, 0.08 to 0.72; Si with La, 1.75 to 4.32; Cu with Ga, 0.36 to 0.93; Cu with Sb, 0.33 to 2.48; Cu with La, 1.65 to 3.95; Ga with Sb, 0.34 to 1.13; Ga with La, 1.15 to 3.37; Sb with La, 1.33 to 4.03.
In S4024, in a cell of 48 atoms: Si with Cu, 0.03 to 0.84; Si with Ga, -0.25 to 0.17; Si with Sb, 0.04 to 1.09; Si with La, 0.38 to 1.98; Cu with Ga, 0.00 to 0.41; Cu with Sb, 0.11 to 1.10; Cu with La, 0.13 to 1.28; Ga with Sb, 0.04 to 0.46; Ga with La, 0.14 to 0.83; Sb with La, 0.18 to 1.59.

## Framework F1

Framework F1 was taken from state S1. In its cell of 48 atoms, Si, Cu, Ga, Sb and La share sites, which gives 61156544246790499004097600 arrangements. With the shared sites taken as alike it has space group Cm, and 2 symmetry operations map the cell on itself. 3710 distinct ones were relaxed. A lattice cluster expansion proposed most of them, by importance sampling, but every energy is the potential's own. In 3138 the atoms left the framework as they relaxed. Most random orderings don't keep this framework.

At 300 K, kT = 0.02585 eV. For F1, the 10 largest terms g exp(−ΔE/kT), with ΔE in eV for the cell of 48 atoms above its lowest ordering, and g the number of arrangements that an ordering stands for:
1 × exp(−0.0000/0.02585) = 1
2 × exp(−0.1524/0.02585) = 0.005516
2 × exp(−0.2356/0.02585) = 0.0002201
2.015 × exp(−0.2775/0.02585) = 4.383e-05
2 × exp(−0.2781/0.02585) = 4.263e-05
2 × exp(−0.2794/0.02585) = 4.055e-05
2 × exp(−0.2842/0.02585) = 3.368e-05
1.612 × exp(−0.2834/0.02585) = 2.791e-05
2 × exp(−0.2944/0.02585) = 2.268e-05
2 × exp(−0.3145/0.02585) = 1.042e-05
The other 3700 orderings add 1.151e-05.
Z = 1.006, so F = −kT ln Z = -0.0002 eV for the cell, or 0.00 meV/atom. The mean ΔE is 0.0010 eV, so S = ln Z + ⟨ΔE⟩/kT = 0.006 + 0.037 = 0.043 k for the cell, against ln 61156544246790499004097600 = 59.376 k for a random arrangement.

At 900 K, kT = 0.07756 eV. For F1, the 10 largest terms g exp(−ΔE/kT), with ΔE in eV for the cell of 48 atoms above its lowest ordering, and g the number of arrangements that an ordering stands for:
1 × exp(−0.0000/0.07756) = 1
2 × exp(−0.1524/0.07756) = 0.2805
2 × exp(−0.2356/0.07756) = 0.09584
2.015 × exp(−0.2775/0.07756) = 0.05624
2 × exp(−0.2781/0.07756) = 0.05545
2 × exp(−0.2794/0.07756) = 0.05454
2 × exp(−0.2842/0.07756) = 0.05126
2 × exp(−0.2944/0.07756) = 0.04493
1.612 × exp(−0.2834/0.07756) = 0.04169
2 × exp(−0.3145/0.07756) = 0.03467
The other 3700 orderings add 0.1385.
Z = 1.854, so F = −kT ln Z = -0.0479 eV for the cell, or -1.00 meV/atom. The mean ΔE is 0.1228 eV, so S = ln Z + ⟨ΔE⟩/kT = 0.617 + 1.583 = 2.200 k for the cell, against ln 61156544246790499004097600 = 59.376 k for a random arrangement.

For F1 against temperature: the mean energy and the free energy of the arrangements (meV/atom above the lowest state, without vibrations), their entropy and heat capacity (k per atom), the lowest ordering's share, and the Warren–Cowley parameters of nearest shared sites (Si-Cu, Si-Ga, Si-Sb, Si-La, Cu-Ga, Cu-Sb, Cu-La, Ga-Sb, Ga-La, Sb-La), which are negative where unlike neighbours are commoner than by chance. Where the atoms' sizes differ much, that shell can miss the longer bonds, and since the parameters are normalised by the overall composition they can then pass their usual bounds. An ordering's symmetry copies count as arrangements here. A random arrangement's entropy is 1.237 k per atom.
100 K: E 0.0, F 0.0, S 0.000, C 0.000, lowest 100%, α -1.44 1.00 0.81 1.00 -0.66 0.26 1.00 1.00 1.00 1.00
200 K: E 0.0, F 0.0, S 0.000, C 0.000, lowest 100%, α -1.44 1.00 0.81 1.00 -0.66 0.26 1.00 1.00 1.00 1.00
300 K: E 0.0, F 0.0, S 0.001, C 0.005, lowest 99%, α -1.44 1.00 0.81 1.00 -0.66 0.26 1.00 1.00 1.00 1.00
450 K: E +0.2, F 0.0, S 0.006, C 0.025, lowest 95%, α -1.43 0.99 0.81 1.00 -0.66 0.27 1.00 1.00 1.00 1.00; 4.0% has left the framework
600 K: E +0.7, F -0.2, S 0.017, C 0.053, lowest 84%, α -1.43 0.95 0.81 1.00 -0.66 0.27 1.00 0.99 1.00 1.00; 11% has left the framework; 1.4% rests on samples worth 2 independent ones
750 K: E +1.5, F -0.5, S 0.031, C 0.073, lowest 69%, α -1.42 0.86 0.80 1.00 -0.67 0.27 1.00 0.98 1.00 0.99; 17% has left the framework; 3.8% rests on samples worth 2 independent ones
900 K: E +2.6, F -1.0, S 0.046, C 0.088, lowest 54%, α -1.41 0.74 0.80 0.99 -0.69 0.28 1.00 0.97 1.00 0.99; 23% has left the framework; 7.2% rests on samples worth 4 independent ones
1050 K: E +3.9, F -1.7, S 0.061, C 0.122, lowest 41%, α -1.40 0.62 0.80 0.99 -0.71 0.28 1.00 0.95 1.00 0.98; 25% has left the framework; 12% rests on samples worth 6 independent ones
1200 K: E +5.9, F -2.6, S 0.083, C 0.213, lowest 30%, α -1.38 0.48 0.79 0.99 -0.74 0.27 1.00 0.92 1.00 0.98; 24% has left the framework; 21% rests on samples worth 11 independent ones
1500 K: E +17.6, F -5.8, S 0.181, C 0.836, lowest 12%, α -1.31 0.19 0.76 0.99 -0.79 0.24 0.99 0.81 1.00 0.98; 15% has left the framework; 54% rests on samples worth 13 independent ones
1800 K: E +59.6, F -13.8, S 0.473, C 2.008, lowest 1.4%, α -1.05 0.03 0.56 1.00 -0.72 0.03 0.97 0.47 1.00 0.98; 2.4% has left the framework; 92% rests on samples worth 14 independent ones

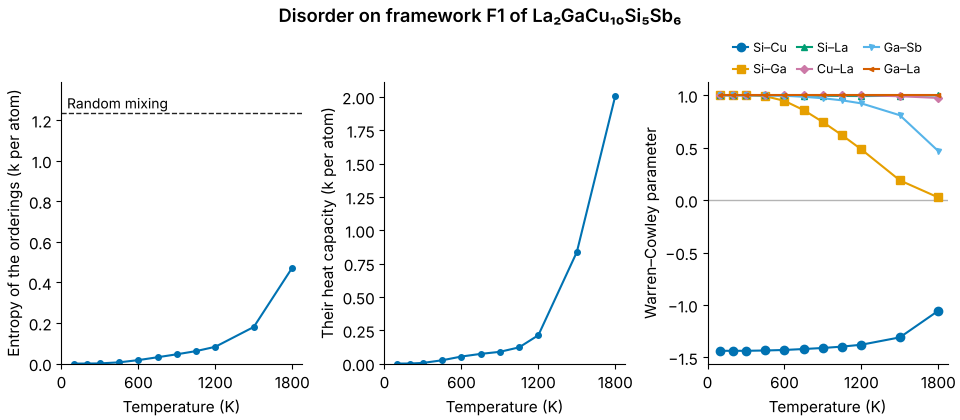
The orderings of framework F1 in equilibrium, without vibrations. Their entropy is 0.001 k per atom at 300 K and 0.046 at 900 K, against 1.237 for random mixing. A negative Warren–Cowley parameter means that unlike neighbours are commoner than by chance (the 6 largest of 10 pairs are shown); up to 25% of the weight is on orderings that left the framework.

The lowest ordering of F1:
Cm; a 11.528, b 4.123, c 18.273, α 90.0, β 94.8, γ 90.0
La 2a 0.459 0.500 0.095
La 2a 0.296 0.500 0.871
Ga 2a 0.343 0.000 0.740
Si 2a 0.372 0.500 0.383
Si 2a 0.080 0.000 0.377
Si 2a 0.474 0.000 0.959
Si 2a 0.099 0.500 0.458
Si 2a 0.392 0.000 0.465
Cu 2a 0.368 0.000 0.598
Cu 2a 0.044 0.500 0.695
Cu 2a 0.181 0.000 0.505
Cu 2a 0.146 0.500 0.036
Cu 2a 0.067 0.000 0.931
Cu 2a 0.499 0.000 0.835
Cu 2a 0.291 0.000 0.337
Cu 2a 0.160 0.500 0.327
Cu 2a 0.312 0.500 0.515
Cu 2a 0.103 0.000 0.246
Sb 2a 0.444 0.000 0.237
Sb 2a 0.251 0.500 0.656
Sb 2a 0.101 0.000 0.787
Sb 2a 0.195 0.500 0.177
Sb 2a 0.022 0.000 0.599
Sb 2a 0.270 0.000 0.013
La has 17 or 19 neighbours at 3.10–4.36 Å (uncounted ones from 3.94); Ga has 7 neighbours at 2.39–3.23 Å (uncounted ones from 2.98); Si has 7 to 9 neighbours at 2.30–3.25 Å; Cu has 8 to 12 neighbours at 2.30–3.69 Å (uncounted ones from 3.41); Sb has 6 to 8 neighbours at 2.55–3.63 Å (uncounted ones from 2.98).
Volume 18.03 Å³/atom. Energy 0.0 meV/atom.

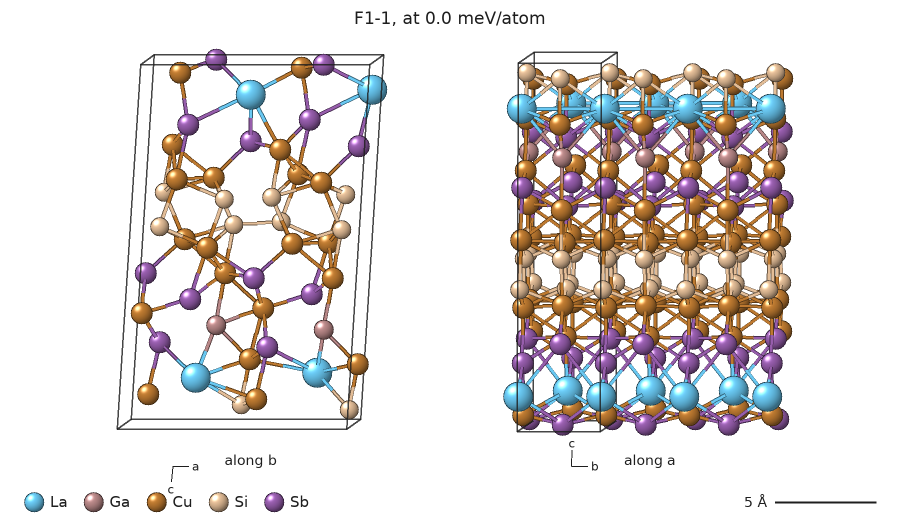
F1-1, at 0.0 meV/atom, seen along b (left) and along a (right), with its conventional cell outlined.

The special quasirandom structure of F1, relaxed:
P1; a 6.384, b 8.151, c 18.885, α 84.9, β 86.1, γ 67.4
La 0.094 0.314 0.315
La 0.945 0.351 0.959
La 0.916 0.935 0.698
La 0.476 0.690 0.832
Ga 0.391 0.027 0.439
Ga 0.141 0.896 0.955
Si 0.488 0.321 0.914
Si 0.145 0.079 0.829
Si 0.351 0.074 0.582
Si 0.987 0.029 0.077
Si 0.342 0.283 0.164
Si 0.354 0.862 0.323
Si 0.381 0.575 0.988
Si 0.630 0.674 0.418
Si 0.195 0.771 0.145
Si 0.767 0.280 0.812
Cu 0.733 0.347 0.441
Cu 0.620 0.384 0.701
Cu 0.076 0.562 0.076
Cu 0.457 0.191 0.801
Cu 0.240 0.019 0.207
Cu 0.024 0.009 0.404
Cu 0.565 0.370 0.232
Cu 0.400 0.290 0.038
Cu 0.408 0.053 0.920
Cu 0.312 0.060 0.710
Cu 0.994 0.270 0.629
Cu 0.342 0.557 0.480
Cu 0.828 0.965 0.861
Cu 0.736 0.073 0.983
Cu 0.496 0.693 0.220
Cu 0.470 0.534 0.345
Cu 0.941 0.608 0.590
Cu 0.532 0.789 0.531
Cu 0.341 0.596 0.609
Cu 0.486 0.516 0.107
Sb 0.074 0.370 0.496
Sb 0.622 0.270 0.573
Sb 0.904 0.325 0.140
Sb 0.030 0.708 0.368
Sb 0.594 0.972 0.113
Sb 0.003 0.626 0.830
Sb 0.642 0.177 0.346
Sb 0.726 0.761 0.978
Sb 0.897 0.700 0.225
Sb 0.181 0.424 0.705
Sb 0.571 0.741 0.668
Sb 0.055 0.866 0.532
La has 14 neighbours at 3.03–4.24 Å (uncounted ones from 3.44); Ga has 4 or 7 neighbours at 2.43–3.44 Å (uncounted ones from 2.69); Si has 6 to 9 neighbours at 2.31–3.49 Å (uncounted ones from 2.69); Cu has 7 to 10 neighbours at 2.31–3.84 Å (uncounted ones from 3.00); Sb has 5 to 8 neighbours at 2.51–3.84 Å (uncounted ones from 2.83).
Volume 18.82 Å³/atom. Energy +124.7 meV/atom.

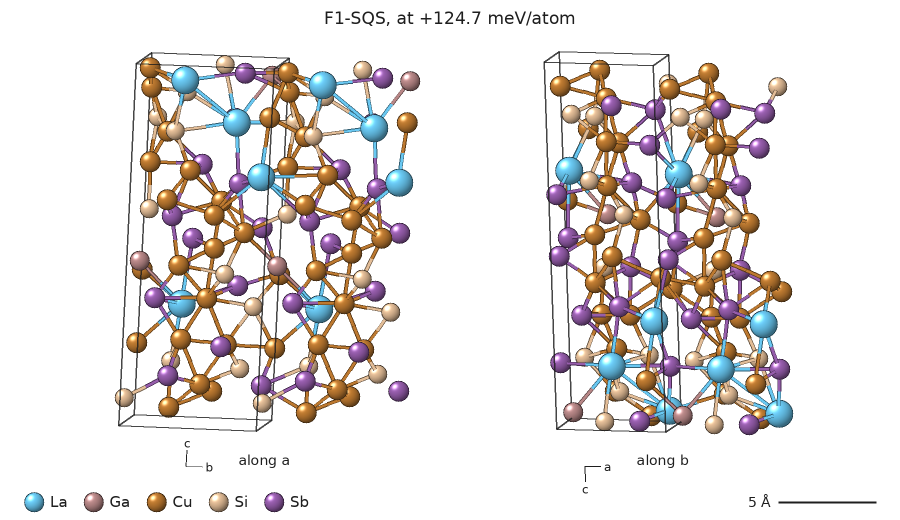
F1-SQS, at +124.7 meV/atom, seen along a (left) and along b (right), with its conventional cell outlined.

## Competing phases

305 phases of these elements were relaxed in the same potential. They are known or predicted structures, some with an element swapped. The lowest mixture of them with the composition La2GaCu10Si5Sb6, by shares of the atoms, with formation energies in eV per atom:
0.0833 of GaSb (F-43m), -0.2250
0.3333 of LaCuSb2 (P4/nmm), -0.8691
0.1458 of Si (Fd-3m), 0.0000
0.3125 of Cu4Si (P213), -0.0877
0.1250 of Cu2Sb (P4/nmm), -0.0866
The mixture's formation energy is -0.3467 and that of the lowest state of La2GaCu10Si5Sb6 is -0.2281 eV per atom, so the crystal lies 118.6 meV/atom above the mixture at 0 K, without zero-point energy. At 0 K in this potential, La2GaCu10Si5Sb6 is unstable against decomposition into GaSb, LaCuSb2, Si, Cu4Si and Cu2Sb. A competing phase that the list lacks would raise that height.

Other phases, with the space group that each started in, its formation energy in eV per atom and its height in meV per atom above that mixture's plane:
Cu15Si4 (I-43d) -0.080, +7
Cu3Si (Pmmn) -0.074, +8
CuSb (P63/mmc) -0.066, +10
Cu3Si (Cmcm) -0.071, +11
GaSb (P63mc) -0.213, +12
LaCu9Si4 (I4/mcm) -0.293, +12
Si (P63/mmc) 0.014, +14
Cu3Si (P63/mmc) -0.062, +20
La4Cu5Sb8 (P4mm) -0.802, +22
La4Cu3Sb8 (I-42m) -0.893, +27
Cu4Si (I4/m) -0.056, +31
Cu10Si3 (P63) -0.053, +32
GaCu6Si (P-6m2) -0.099, +34
Cu5Si (P-62m) -0.056, +35
GaCu12Si3 (P4/mmm) -0.072, +35
GaCu3 (Pmmn) -0.145, +39
Sb (R-3m) 0.000, +41
GaCu3 (P63/mmc) -0.143, +42
Ga3Cu12Si (P4/mmm) -0.115, +44
Ga4Cu15Si (P4/mmm) -0.119, +45
Ga4Cu9 (P-43m) -0.155, +47
GaCu3 (I4/mmm) -0.137, +47
Cu10Sb3 (P63/m) -0.046, +48
GaCu4 (Pnma) -0.118, +52
Cu7Si2 (P-3m1) -0.033, +52
Ga3Cu8 (C2/m) -0.138, +54
Cu7Si (Fm-3m) -0.041, +55
Ga2Cu8Si (C2/m) -0.098, +56
Ga3Cu7 (P-1) -0.143, +57
Cu11Sb3 (Amm2) -0.038, +57
GaCu5 (P-62m) -0.100, +59
La3Cu3Sb4 (I-43d) -0.973, +62
Cu13Si2 (P-1) -0.031, +64
Cu8Si (I4/mmm) -0.033, +65
LaCu2Sb2 (Cmcm) -0.653, +65
GaCu5 (Cmmm) -0.093, +66
La2CuSb4 (P-4m2) -0.910, +67
Sb (Pm-3m) 0.031, +72
Sb (Pmma) 0.031, +72
Ga2Cu7 (P-62m) -0.103, +74
GaCu7 (Fm-3m) -0.073, +74
Cu6Si (R-3m) -0.020, +74
Ga7Cu10 (C2/m) -0.159, +74
Cu13Si (P-1) -0.026, +76
GaCu8 (I4/mmm) -0.064, +79
GaCu2 (P-62m) -0.130, +80
Ga2Cu13 (P-1) -0.067, +82
Cu10Si3 (P63/m) -0.002, +82
GaCu4 (P213) -0.086, +83
LaCu2Si2 (I4/mmm) -0.617, +84
GaCu11 (Cmmm) -0.047, +87
La6CuSb15 (Imm2) -0.837, +92
LaCu5Si3 (Cmcm) -0.334, +92
Ga9Cu11 (P2/m) -0.152, +92
Ga5Cu13 (Pm) -0.100, +92
GaCu2 (Cmc21) -0.116, +93
Ga9Cu11 (C2/m) -0.151, +93
GaCu15 (P4/mmm) -0.034, +94
GaCu18 (R-3) -0.031, +95
Ga3Cu13 (Amm2) -0.069, +97
GaCu19 (P4/mmm) -0.027, +97
Si (P63/mmc) 0.101, +101
Ga3Cu5 (Cmcm) -0.121, +101
Cu (Fm-3m) 0.000, +110
LaCu4Si3 (P4/mmm) -0.355, +110
GaCu (C2/m) -0.149, +110
Cu (P63/mmc) 0.004, +114
La2Sb5 (P21/m) -0.853, +115
LaSb2 (P21/c) -1.005, +117
LaSb2 (Cmce) -1.004, +119
Cu (P63/mmc) 0.009, +119
Ga2Cu3 (C2/m) -0.108, +121
LaGaSb2 (C2221) -0.819, +125
LaGa4Cu9 (I4/mcm) -0.296, +126
LaSb2 (Cc) -0.987, +135
LaCu4Si2 (Cmmm) -0.394, +138
LaCu6Si2 (P4/mmm) -0.296, +142
LaCu2Si2 (P4/nmm) -0.556, +145
La2GaSb4 (P-4m2) -0.875, +145
LaGaSb2 (P6/mmm) -0.797, +147
LaCu3Si2 (C2/m) -0.454, +148
LaGa6Cu6 (Immm) -0.337, +156
GaCu (Pnma) -0.099, +161
Ga4Cu3 (C2/m) -0.100, +181
Ga2Cu (Fm-3m) -0.121, +188
Ga2Cu (P4/mmm) -0.121, +189
La2Cu3Si5 (Ibam) -0.500, +190
LaGa7Cu5 (Imm2) -0.323, +192
LaCuSi2 (Cmcm) -0.654, +195
Ga2Cu (I4/mcm) -0.112, +198
Ga3Cu2 (C2/c) -0.089, +201
Ga3Cu2 (P-3m1) -0.087, +202
LaGaCu2Si (P4/nmm) -0.571, +211
LaCuSi2 (Cmcm) -0.637, +212
LaGa6Cu4 (P-6m2) -0.336, +226
LaGa2Cu9 (I41/amd) -0.192, +232
La2Cu3Si3 (Amm2) -0.629, +234
La2Cu5Si3 (Ibam) -0.473, +238
Ga7Cu3 (Im-3m) -0.077, +243
LaSb (Fm-3m) -1.410, +252
LaGaCu11 (C2/m) -0.107, +270
LaCu13 (Fm-3c) -0.065, +271
Ga3Cu (Immm) -0.059, +276
LaGa5Cu2 (Immm) -0.402, +292
LaCu12 (I4/mmm) -0.056, +298
LaGa3Cu2 (P6/mmm) -0.491, +298
La3Cu4Si4 (Immm) -0.636, +300
LaCu11 (I41/amd) -0.070, +305
LaGa6Cu (P4/mmm) -0.423, +308
LaGa3Cu (I4mm) -0.616, +309
Ga4Cu (Ibam) -0.039, +310
La2CuSi3 (Fmmm) -0.796, +317
Ga5Cu (I4/mcm) -0.041, +319
LaGa2Cu3 (Cmmm) -0.419, +320
La2Ga5Cu3 (Ibam) -0.570, +324
LaGa3Cu (I-4m2) -0.592, +333
La2Ga12Cu (P4/nbm) -0.427, +346
La2Cu17 (R-3m) -0.092, +352
La2Ga5Cu3 (P-4m2) -0.541, +354
La2Ga10Cu (I4/mmm) -0.475, +354
La2Ga3Cu7 (P2/m) -0.359, +355
La3Cu2Si4 (C2/m) -0.757, +362
La2CuSi3 (Imm2) -0.751, +362
La2Ga7Cu (P4mm) -0.591, +363
La3Cu4Si4 (Immm) -0.572, +364
La3Cu2Si4 (P-62m) -0.750, +369
LaCu3Si (Fmm2) -0.353, +370
LaGa2Cu2 (P4/nmm) -0.493, +372
LaGaCu4 (Cmmm) -0.293, +396
LaGa6 (P4/nbm) -0.419, +402
LaGa6 (C2/m) -0.418, +402
Ga (Cmce) 0.000, +409
LaSi2 (I41/amd) -0.685, +410
Ga (Cmcm) 0.018, +427
Ga (I4/mmm) 0.018, +428
Ga (Cmcm) 0.021, +430
LaGa5 (I4/mmm) -0.458, +431
LaSi2 (P6/mmm) -0.660, +435
LaCu6 (P21/c) -0.123, +440
LaCu6 (Pnma) -0.123, +440
LaGa4 (I4/mmm) -0.544, +440
La3Ga11 (Immm) -0.581, +444
La6Si11 (P21/c) -0.712, +448
LaGaSi (I41md) -0.783, +449
La2GaSi3 (Pmm2) -0.714, +449
La2Ga3Cu5 (Ibam) -0.381, +453
La3Ga5Cu6 (Immm) -0.444, +454
La3Ga2Si4 (C2/m) -0.731, +455
LaGa3 (C2/m) -0.666, +462
LaGa3 (P63/mmc) -0.662, +467
La4Si7 (C2221) -0.723, +471
LaGa2Cu (Cmmm) -0.581, +472
La3Ga4Si2 (C2/m) -0.797, +480
La10Si17 (Imm2) -0.734, +483
LaCuSi (P63/mmc) -0.644, +487
La3Ga8 (Immm) -0.704, +490
LaCu5 (P6/mmm) -0.148, +490
La3Si5 (P-62c) -0.738, +494
La4Si7 (C2/m) -0.698, +497
La2Ga3Si (Pmm2) -0.800, +500
La3Si5 (Fdd2) -0.732, +500
LaCuSi (P-6m2) -0.629, +502
La4Si7 (Pmm2) -0.683, +512
La3Si5 (Cmcm) -0.703, +529
LaCu5 (F-43m) -0.110, +529
La3Ga3Cu8 (C2/m) -0.324, +530
La2Si3 (Cmcm) -0.734, +580
LaGa2 (P6/mmm) -0.786, +582
LaCu4 (I-4m2) -0.148, +596
La3Ga4Cu4 (Immm) -0.483, +602
La4Sb3 (I-43d) -1.286, +609
La3Cu2Si3 (Cmcm) -0.643, +616
LaGaCu2 (R-3m) -0.357, +622
La2Si3 (P-1) -0.690, +624
La3Si4 (Immm) -0.772, +636
La2Si3 (Imm2) -0.670, +644
La3Cu11 (Immm) -0.140, +650
La2CuSi2 (C2/m) -0.682, +654
La6Cu23 (Fm-3m) -0.102, +664
La3GaSi3 (Imm2) -0.779, +688
La2Cu7 (R-3m) -0.122, +693
La2Ga3Cu (P3m1) -0.625, +694
La2Ga3Cu (Pmm2) -0.624, +694
La2Ga2Si (Cmcm) -0.780, +698
La2GaCu5 (Cmcm) -0.240, +701
La8SiSb5 (I-4) -1.187, +705
La3Ga4Cu2 (Cm) -0.582, +719
LaCu3 (Pnma) -0.146, +758
La8GaSb5 (I-4) -1.156, +765
La3Ga5 (Cmcm) -0.718, +769
La2Cu3Si (Fmmm) -0.378, +772
LaGaCu (C2/m) -0.485, +783
La4SiSb2 (I-42d) -1.090, +799
LaCu3 (P63/mmc) -0.096, +808
La5Si2Sb2 (Cmce) -1.022, +813
La2Ga3 (Cmcm) -0.731, +829
La3Ga3Si (Imm2) -0.741, +843
LaSi (Cmcm) -0.799, +843
LaSi (Pnma) -0.793, +850
LaSi (Cmcm) -0.790, +853
La3Ga2Cu4 (C2/m) -0.369, +866
La3Ga3Cu2 (Cmcm) -0.531, +882
La8Si3Sb3 (C2) -0.991, +895
La2GaCu3 (Fmmm) -0.313, +905
La5Sb3 (P63/mcm) -1.146, +922
La4GaSi3 (Pmm2) -0.766, +928
La3Ga4 (Immm) -0.707, +935
La5Sb3 (Pnma) -1.113, +955
La2Cu2Si (C2/m) -0.397, +961
LaCu2 (P6/mmm) -0.195, +974
La3Ga2Cu3 (Cmcm) -0.393, +982
La4Si2Sb (I-42d) -0.894, +990
La11Si10 (I4/mmm) -0.730, +991
La2GaSi (P21/m) -0.746, +999
La3Ga3Cu (C2/m) -0.572, +1027
La4CuSi3 (Pmm2) -0.621, +1036
La3CuSi2 (Pnma) -0.608, +1053
La5SiSb2 (Pnma) -0.999, +1065
La8Si5Sb (I-4) -0.797, +1083
La2GaCu2 (Immm) -0.354, +1086
La5Si4 (P41212) -0.729, +1096
La4Ga3Si (Pmm2) -0.697, +1099
La5Si4 (P21/c) -0.718, +1107
La5Si4 (Pnma) -0.710, +1115
La2GaCu2 (P4/mbm) -0.317, +1123
La3Cu3Si (C2/m) -0.322, +1133
La2Sb (I4/mmm) -1.024, +1180
La4Si3 (I-43d) -0.697, +1180
La11Cu4Si6 (C2/m) -0.549, +1193
La2CuSi (Amm2) -0.477, +1194
LaGa (Cmcm) -0.652, +1196
La10Si3Sb3 (P-62m) -0.853, +1208
La2Cu3 (Cmcm) -0.171, +1208
La3GaCu3 (Cmcm) -0.298, +1215
LaGa (Pm-3m) -0.626, +1221
LaGa (Cmcm) -0.610, +1237
La5Si2Sb (I4/mcm) -0.813, +1245
La3Si2 (P4/mbm) -0.678, +1293
La3Ga2Cu (Pnma) -0.471, +1326
La3Cu4 (Cmcm) -0.135, +1336
La4Cu3Si (Pmm2) -0.293, +1391
La5Cu6 (Cmmm) -0.153, +1400
La2GaCu (Pmmn) -0.368, +1405
La2GaCu (Fm-3m) -0.361, +1411
La5Si3 (I4/mcm) -0.640, +1413
La16Ga13 (P-62m) -0.580, +1416
La6GaSb2 (P-62m) -0.821, +1424
La5Ga4 (C2/m) -0.574, +1433
La5Ga2Sb (I4/mcm) -0.726, +1435
La7Sb3 (I4/mcm) -0.851, +1461
La5Si3 (P63/mcm) -0.592, +1462
La10GaSi5 (Fmm2) -0.616, +1463
La6CuSb2 (P-62m) -0.684, +1527
LaCu (Pnma) -0.148, +1549
LaCu (Cmcm) -0.142, +1556
La3Ga2 (C2/c) -0.541, +1594
LaCu (Pm-3m) -0.103, +1595
La3Ga2 (I4/mcm) -0.538, +1597
La3Ga2 (P4/mbm) -0.531, +1604
La19Ga13 (P4/m) -0.509, +1608
La5Ga2Si (I4/mcm) -0.540, +1616
La3Ga2 (P42/mnm) -0.511, +1624
La2Si (P-62m) -0.552, +1638
La5Ga3 (P4/ncc) -0.510, +1696
La12GaSi5 (Immm) -0.515, +1698
La5Ga3 (I4/mcm) -0.493, +1713
La3Sb (P42/n) -0.756, +1718
La5Ga3 (C2/m) -0.487, +1720
La6GaSi2 (Immm) -0.515, +1720
La5Ga3 (P63/mcm) -0.459, +1748
La2Ga (Pnma) -0.451, +1876
La5Si2 (C2/c) -0.453, +1894
La2Ga (P63/mmc) -0.415, +1912
La3Cu2 (I4/mmm) -0.080, +1935
La9Ga4 (I4/m) -0.418, +1982
La5Cu3 (P4/mmm) -0.072, +2022
La7Ga3 (P63mc) -0.375, +2048
La3Si (Pnma) -0.406, +2058
La5Ga2 (Ibam) -0.356, +2107
La2Cu (Pnma) -0.073, +2154
La8Ga2Cu (C2/m) -0.248, +2225
La7Cu3 (P63mc) -0.068, +2265
La3Ga (P63/mmc) -0.301, +2266
La3Ga (Pm-3m) -0.281, +2285
La3Ga (I4/mmm) -0.263, +2303
La5Cu2 (C2/c) -0.046, +2332
La3Cu (Cmcm) -0.060, +2431
La4Cu (I4/m) -0.045, +2605
La5Ga (Cm) -0.178, +2628
La5Cu (P4/mmm) -0.030, +2726
La13Ga2 (P-1) -0.134, +2768
La (P63/mmc) 0.000, +3285
La (Fm-3m) 0.001, +3286
La (P63/mmc) 0.023, +3308

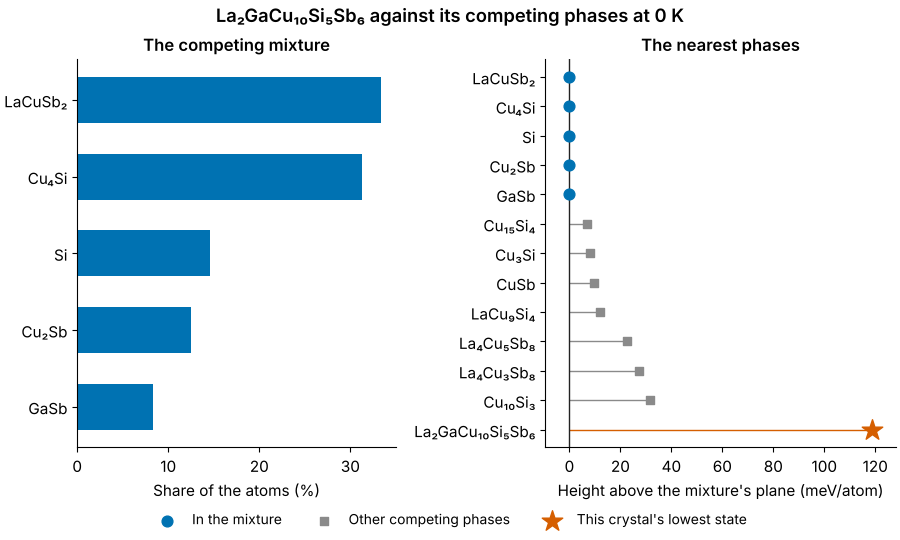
At 0 K the lowest state of La2GaCu10Si5Sb6 lies 118.6 meV/atom above the lowest mixture of the competing phases that were tried, which by shares of the atoms is 33% LaCuSb2, 31% Cu4Si, 15% Si, 13% Cu2Sb and 8.3% GaSb. On the right, the lowest form of each nearby phase is set against a plane through the mixture's energies.

## The polymorphs against temperature

A polymorph is one ordered structure, or one framework with all its orderings, and states of nearly the same structure count as one. Its free energy is its static energy, with the free energy of its own orderings if it has any, plus harmonic vibrations, which for a framework are interpolated between those of up to three orderings. The symmetry copies of a framework's lowest ordering don't count as entropy in it. Polymorphs don't mix: at each temperature the crystal takes the one of lowest free energy. The harmonic estimate flatters floppy frameworks, above all when hot, and knows nothing of melting. Orderings are worked out for only a few frameworks at most, so any other polymorph has no entropy of mixing, and its free energy is an upper bound.

The polymorphs in order of free energy at 300 K, with the space group (at a tolerance of its own, so it can differ from the other tables') and the volume in Å³/atom of the lowest state, and the energy in meV per atom above the products: static, and then the free energy at 100, 300, 600 and 900 K:
F1, Cm, 18.03: +118.6; +115.3, +113.0, +108.4, +103.5 (orderings of one framework)
F1-2, P1, 18.02: +121.8; +118.5, +116.2, +111.7, +107.3 (vibrations borrowed from the most alike state)
S19, Cm, 18.05: +129.3; +125.8, +123.1, +118.0, +113.3
S30, P1, 18.14: +132.0; +128.6, +126.0, +121.1, +116.5
S29, P1, 18.23: +131.8; +128.9, +127.2, +123.3, +119.7
S37, P1, 18.45: +133.8; +130.4, +127.5, +122.1, +117.2
S35, Cm, 18.59: +133.1; +130.1, +127.5, +122.9, +118.7
S60, P1, 18.47: +136.6; +133.0, +130.1, +124.6, +119.5
S72, P1, 18.26: +136.8; +133.4, +130.6, +124.9, +119.7 (its lowest state is S63)
S108, P1, 18.19: +138.8; +135.0, +131.5, +125.2, +119.4 (vibrations borrowed from the most alike state)
S84, Cm, 18.50: +138.0; +134.4, +131.6, +126.4, +121.5
S144, Cm, 18.36: +140.3; +136.1, +132.3, +125.5, +119.1 (vibrations borrowed from the most alike state)
S132, P1, 18.22: +139.8; +136.0, +132.5, +126.3, +120.4 (vibrations borrowed from the most alike state)
S114, P1, 18.25: +139.1; +135.7, +133.0, +128.0, +123.5 (vibrations borrowed from the most alike state)
S180, P1, 18.53: +142.0; +137.8, +133.8, +126.7, +120.0 (vibrations borrowed from the most alike state)

Would La2GaCu10Si5Sb6 split into other compounds? At each temperature in K, its lowest polymorph, that polymorph's free energy in meV per atom above the products', so that it splits where this is positive, and the reaction:
0 (static): S1, +118.6; 2 La2GaCu10Si5Sb6 → 2 GaSb + 4 LaCuSb2 + 7 Si + 3 Cu4Si + 2 Cu2Sb
100: F1, +115.3; 2 La2GaCu10Si5Sb6 → 3 Cu4Si + 2 GaSb + 4 LaCuSb2 + 7 Si + 2 Cu2Sb
200: F1, +114.3; 2 La2GaCu10Si5Sb6 → 3 Cu4Si + 2 GaSb + 4 LaCuSb2 + 7 Si + 2 Cu2Sb
300: F1, +113.0; 2 La2GaCu10Si5Sb6 → 3 Cu4Si + 2 GaSb + 4 LaCuSb2 + 7 Si + 2 Cu2Sb
450: F1, +110.8; 2 La2GaCu10Si5Sb6 → 3 Cu4Si + 2 GaSb + 4 LaCuSb2 + 7 Si + 2 Cu2Sb
600: F1, +108.4; 2 La2GaCu10Si5Sb6 → 3 Cu4Si + 2 GaSb + 4 LaCuSb2 + 7 Si + 2 Cu2Sb
750: F1, +106.0; 5 La2GaCu10Si5Sb6 → 5 GaSb + 10 LaCuSb2 + 17 Si + 5 Cu2Sb + 2 Cu15Si4
900: F1, +103.5; 5 La2GaCu10Si5Sb6 → 5 GaSb + 10 LaCuSb2 + 17 Si + 5 Cu2Sb + 2 Cu15Si4

In this potential, at 100, 200, 300, 450 and 600 K La2GaCu10Si5Sb6 is unstable, and would split into Cu2Sb, Cu4Si, GaSb, LaCuSb2 and Si; at 750 and 900 K it is unstable, and would split into Cu15Si4, Cu2Sb, GaSb, LaCuSb2 and Si. The products are the lowest mixture of the competing phases at each temperature, as ordered harmonic solids or ideal gases at 1 bar. There are no liquids, so a temperature at which a gas appears is rough. They form no solid solutions, which flatters a hot crystal. Nothing here says how fast it would split. Among the products at 0 K, Cu4Si came from a known structure with an element swapped.

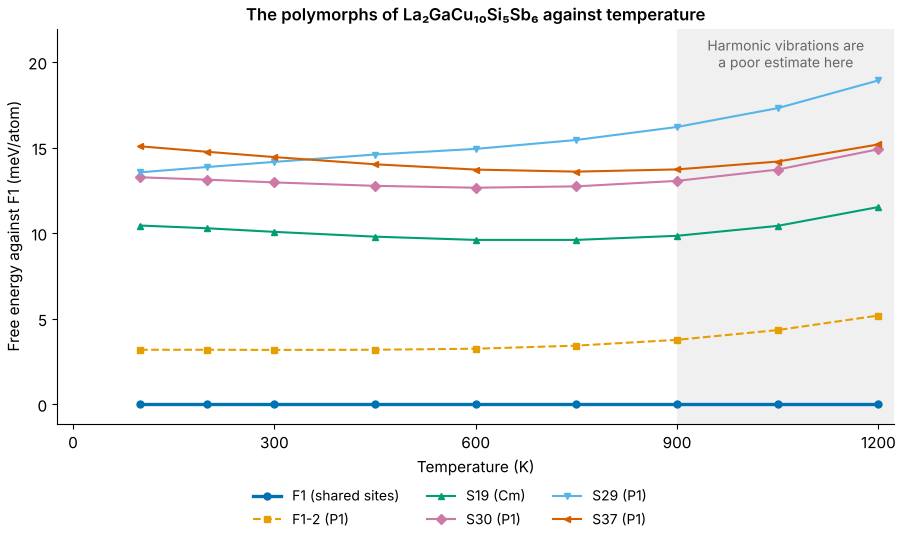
The free energies of the 6 polymorphs that come nearest to the lowest at some temperature up to 900 K, each with harmonic vibrations and any orderings of its own. The lowest is F1 from 100 to 900 K. The next is F1-2 at 300 K, 3.2 meV/atom higher, and F1-2 at 900 K, 3.8 meV/atom higher. Dashed lines are rough: F1-2 has a like state's vibrations.

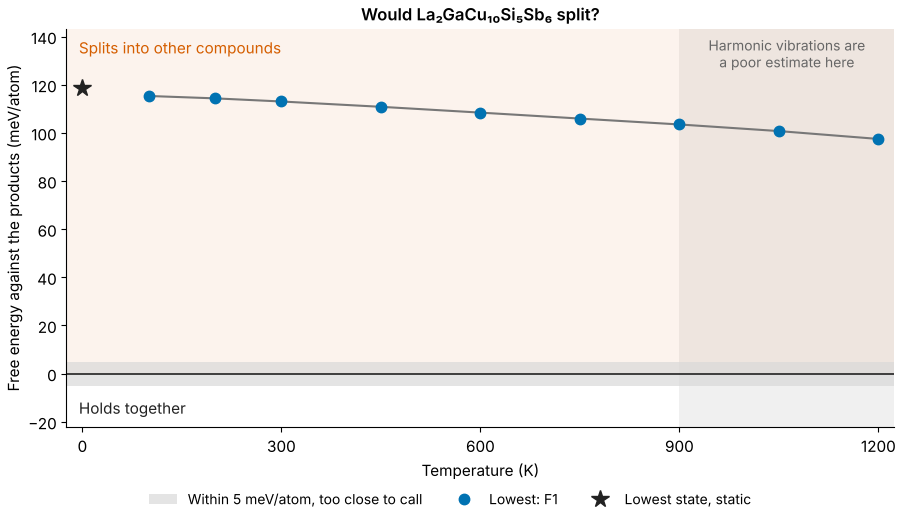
The free energy of the lowest polymorph against the lowest products at each temperature, in the learned potential with harmonic vibrations on both sides. It lies at +113.0 meV/atom at 300 K and +103.5 at 900 K. The products are Cu2Sb, Cu4Si, GaSb, LaCuSb2 and Si at 300 K, and Cu15Si4, Cu2Sb, GaSb, LaCuSb2 and Si at 900 K. By 1200 K they are Cu2Sb, Cu3Si, GaSb, LaCuSb2 and Si. They form no solid solutions, and nothing is allowed to melt.
